# The melt: density, structure, diffusion, conductivity and viscosity: Cs6SrCaEuHg2PbCl18, polymorph F1

The nominal charges in Cs6SrCaEuHg2PbCl18 are Cs +1, Sr +2, Ca +2, Eu +2, Hg +2, Pb +2 and Cl -1.

Classical molecular dynamics of the melt in a learned interatomic potential, with diffusion from mean squared displacements and viscosity from the Green–Kubo relation. A melt has no memory of a polymorph, so this holds for the composition. The box holds 240 atoms for 82 ps, so the melt cannot part into two liquids or lose a gas as a real one might, and diffusion in so small a box is somewhat too slow. The nuclei are classical, and the potential has no explicit electrons.

A box of 240 atoms was melted at 1871 K and drawn out into a cube. Copies were run at 1.05, 1.2 and 1.35 times 1230 K, from which a slab of polymorph F1 showed signs of melting beside its melt in the runs on the crystal. The melting point may lie well below that. Each settled for 12 ps and was measured for 20 ps at zero pressure, and then ran for 50 ps at its mean volume with a weak thermostat. The time step was 3 fs.

A run is left out if it swelled to over 2.5 times the volume of the crystal at rest, as when something boils off, or if its volume drifted steadily by over 6% from the first three tenths of the measured stretch to the last three. So is any run hotter than one that swelled.

| T (K) | Volume over the crystal's | Drift (%) | Kept |
| --- | --- | --- | --- |
| 1290 | 1.49 ± 0.03 | 1.1 | yes |
| 1480 | 1.55 ± 0.02 | -1.2 | yes |
| 1660 | 1.73 ± 0.05 | -5.7 | yes |

At 1660 K the volume still changed by over 3%, so the values there are rough.

## Density and heat capacity

The enthalpy is measured from the crystal at rest, whose volume is 31.56 Å³ per atom. Errors are from five blocks, and are doubled, since a melt's blocks are correlated. The density is 1.66054 × 77.453/V, where 77.453 is the mean atomic mass.

| T set (K) | T found (K) | Enthalpy (meV/atom) | V (Å³/atom) | Density (g/cm³) |
| --- | --- | --- | --- | --- |
| 1290 | 1278 | 477.2 ± 9.4 | 46.88 ± 0.83 | 2.743 ± 0.049 |
| 1480 | 1499 | 551.9 ± 10.9 | 48.91 ± 0.75 | 2.629 ± 0.041 |
| 1660 | 1668 | 615.6 ± 10.8 | 54.61 ± 1.72 | 2.355 ± 0.074 |

A melt that is still settling, or boiling, shows a drift. These are successive tenths of each measured stretch, as the enthalpy and V.

| Tenth | 1290 K | 1480 K | 1660 K |
| --- | --- | --- | --- |
| 1 | 474.3, 46.14 | 548.9, 49.35 | 624.9, 55.14 |
| 2 | 481.6, 47.35 | 564.2, 48.24 | 623.6, 55.58 |
| 3 | 497.0, 47.98 | 565.2, 50.18 | 614.2, 57.37 |
| 4 | 481.3, 46.71 | 572.5, 50.47 | 604.8, 56.66 |
| 5 | 459.8, 45.25 | 556.8, 49.79 | 613.2, 56.09 |
| 6 | 477.4, 45.90 | 543.0, 47.23 | 625.5, 54.60 |
| 7 | 487.9, 46.49 | 541.3, 47.94 | 608.4, 52.20 |
| 8 | 483.2, 46.84 | 529.6, 48.24 | 586.8, 52.23 |
| 9 | 466.1, 47.57 | 552.4, 48.98 | 627.9, 52.75 |
| 10 | 463.2, 48.60 | 544.8, 48.73 | 626.7, 53.51 |

A straight line's slope is Σ (T − T̄) y / Σ (T − T̄)², with the temperatures found, and its error is from the points' errors or their scatter, whichever is larger. With y = ln V the expansion is 29.17/76501 = 381 ± 130 × 10⁻⁶/K, and with y the enthalpy the heat capacity is 27081/76501 = 0.3540 meV/K per atom, or 4.11 ± 0.42 k.

## Structure

g(r) is the density of one element's atoms at a distance r from another's, over their mean density. It was gathered in steps of 0.05 Å, and is printed in steps of 0.1 Å from the first that isn't empty.

At 1290 K:

| r (Å) | Cl–Cl | Cl–Ca | Cl–Sr | Cl–Cs | Cl–Eu | Cl–Hg | Cl–Pb | Ca–Ca | Ca–Sr | Ca–Cs | Ca–Eu | Ca–Hg | Ca–Pb | Sr–Sr | Sr–Cs | Sr–Eu | Sr–Hg | Sr–Pb | Cs–Cs | Cs–Eu | Cs–Hg | Cs–Pb | Eu–Eu | Eu–Hg | Eu–Pb | Hg–Hg | Hg–Pb | Pb–Pb |
| --- | --- | --- | --- | --- | --- | --- | --- | --- | --- | --- | --- | --- | --- | --- | --- | --- | --- | --- | --- | --- | --- | --- | --- | --- | --- | --- | --- | --- |
| 2.05 | 0 | 0 | 0 | 0 | 0 | 0.04 | 0 | 0 | 0 | 0 | 0 | 0 | 0 | 0 | 0 | 0 | 0 | 0 | 0 | 0 | 0 | 0 | 0 | 0 | 0 | 0 | 0 | 0 |
| 2.15 | 0 | 0 | 0 | 0 | 0 | 0.85 | 0 | 0 | 0 | 0 | 0 | 0 | 0 | 0 | 0 | 0 | 0 | 0 | 0 | 0 | 0 | 0 | 0 | 0 | 0 | 0 | 0 | 0 |
| 2.25 | 0 | 0.11 | 0 | 0 | 0.01 | 4.31 | 0.06 | 0 | 0 | 0 | 0 | 0 | 0 | 0 | 0 | 0 | 0 | 0 | 0 | 0 | 0 | 0 | 0 | 0 | 0 | 0 | 0 | 0 |
| 2.35 | 0 | 0.98 | 0 | 0 | 0.38 | 6.42 | 0.80 | 0 | 0 | 0 | 0 | 0 | 0 | 0 | 0 | 0 | 0 | 0 | 0 | 0 | 0 | 0 | 0 | 0 | 0 | 0.49 | 0 | 0 |
| 2.45 | 0 | 3.35 | 0.20 | 0 | 2.38 | 5.88 | 2.96 | 0 | 0 | 0 | 0 | 0 | 0 | 0 | 0 | 0 | 0 | 0 | 0 | 0 | 0 | 0 | 0 | 0 | 0 | 2.19 | 0 | 0 |
| 2.55 | 0 | 6.38 | 1.49 | 0 | 5.79 | 4.20 | 4.60 | 0 | 0 | 0 | 0 | 0 | 0 | 0 | 0 | 0 | 0 | 0 | 0 | 0 | 0 | 0 | 0 | 0 | 0 | 4.30 | 0 | 0 |
| 2.65 | 0 | 8.19 | 4.17 | 0.01 | 8.38 | 2.78 | 5.33 | 0 | 0 | 0 | 0 | 0 | 0 | 0 | 0 | 0 | 0 | 0 | 0 | 0 | 0 | 0 | 0 | 0 | 0 | 2.99 | 0 | 0 |
| 2.75 | 0.01 | 6.92 | 6.13 | 0.06 | 8.39 | 1.96 | 5.22 | 0 | 0 | 0 | 0 | 0 | 0 | 0 | 0 | 0 | 0 | 0 | 0 | 0 | 0 | 0 | 0 | 0 | 0 | 1.68 | 0 | 0 |
| 2.85 | 0.03 | 5.34 | 6.94 | 0.23 | 6.37 | 1.35 | 4.08 | 0 | 0 | 0 | 0 | 0 | 0 | 0 | 0 | 0 | 0 | 0 | 0 | 0 | 0 | 0 | 0 | 0 | 0 | 0.75 | 0 | 0 |
| 2.95 | 0.11 | 3.70 | 6.01 | 0.76 | 4.33 | 1.19 | 3.13 | 0 | 0 | 0 | 0 | 0.13 | 0 | 0 | 0 | 0 | 0 | 0 | 0 | 0 | 0.02 | 0 | 0 | 0 | 0 | 0.32 | 0 | 0 |
| 3.05 | 0.23 | 2.26 | 4.64 | 1.37 | 2.96 | 0.90 | 2.35 | 0 | 0 | 0 | 0 | 0.12 | 0 | 0 | 0 | 0 | 0.06 | 0 | 0 | 0 | 0.03 | 0 | 0 | 0.06 | 0 | 0.12 | 0.12 | 0 |
| 3.15 | 0.50 | 1.47 | 3.20 | 2.05 | 2.13 | 0.70 | 1.89 | 0 | 0 | 0.02 | 0 | 0.11 | 0 | 0 | 0 | 0 | 0.06 | 0 | 0 | 0 | 0.03 | 0 | 0 | 0.06 | 0 | 0.33 | 0.11 | 0 |
| 3.25 | 0.72 | 1.08 | 2.37 | 2.49 | 1.26 | 0.69 | 1.56 | 0.42 | 0 | 0 | 0 | 0.26 | 0 | 0 | 0 | 0 | 0.26 | 0 | 0.02 | 0 | 0.09 | 0.02 | 0 | 0 | 0 | 0.31 | 0.21 | 0 |
| 3.35 | 1.01 | 0.91 | 1.42 | 2.62 | 0.87 | 0.61 | 1.28 | 0 | 0 | 0.02 | 0.10 | 0.34 | 0.20 | 0 | 0.02 | 0 | 0.15 | 0.10 | 0.02 | 0 | 0.18 | 0.02 | 0 | 0.15 | 0 | 0.54 | 0.19 | 0 |
| 3.45 | 1.29 | 0.54 | 1.01 | 2.64 | 0.65 | 0.61 | 1.00 | 0.55 | 0.09 | 0.02 | 0 | 0.51 | 0.65 | 0 | 0 | 0 | 0.42 | 0 | 0.06 | 0 | 0.38 | 0.08 | 0 | 0.23 | 0 | 0.37 | 0.37 | 0.18 |
| 3.55 | 1.55 | 0.52 | 0.78 | 2.41 | 0.39 | 0.54 | 0.89 | 0.34 | 0.34 | 0.01 | 0.35 | 0.43 | 0.61 | 0 | 0.10 | 0 | 0.57 | 0.17 | 0.08 | 0 | 0.46 | 0.12 | 0 | 0.13 | 0.09 | 0.26 | 0.22 | 0 |
| 3.65 | 1.70 | 0.35 | 0.66 | 2.14 | 0.41 | 0.53 | 0.69 | 0.83 | 0.91 | 0.15 | 0.49 | 0.78 | 0.74 | 0.16 | 0.12 | 0.33 | 0.70 | 0.25 | 0.15 | 0.07 | 0.69 | 0.27 | 0.17 | 0.50 | 0.24 | 0.70 | 0.45 | 0.17 |
| 3.75 | 1.77 | 0.29 | 0.47 | 1.84 | 0.26 | 0.53 | 0.60 | 1.26 | 1.40 | 0.27 | 0.85 | 0.78 | 1.17 | 0.78 | 0.13 | 0.46 | 0.82 | 0.24 | 0.21 | 0.14 | 0.76 | 0.29 | 0.95 | 0.39 | 0.47 | 1.13 | 0.90 | 0.62 |
| 3.85 | 1.77 | 0.41 | 0.44 | 1.62 | 0.24 | 0.54 | 0.69 | 0.89 | 2.31 | 0.43 | 0.74 | 0.85 | 1.64 | 0.74 | 0.19 | 0.74 | 0.97 | 0.81 | 0.35 | 0.15 | 0.87 | 0.46 | 1.33 | 0.74 | 0.30 | 0.96 | 0.85 | 0.75 |
| 3.95 | 1.78 | 0.31 | 0.40 | 1.39 | 0.27 | 0.52 | 0.47 | 3.11 | 2.33 | 0.51 | 1.13 | 0.95 | 2.19 | 0.84 | 0.35 | 0.77 | 1.48 | 0.92 | 0.40 | 0.34 | 0.98 | 0.53 | 2.26 | 0.53 | 0.78 | 0.49 | 1.38 | 1.41 |
| 4.05 | 1.65 | 0.34 | 0.34 | 1.26 | 0.25 | 0.52 | 0.59 | 1.48 | 1.94 | 0.87 | 1.34 | 1.07 | 1.82 | 1.07 | 0.51 | 0.94 | 1.51 | 2.02 | 0.59 | 0.49 | 1.31 | 0.62 | 2.16 | 0.97 | 0.60 | 1.04 | 1.04 | 0.94 |
| 4.15 | 1.56 | 0.36 | 0.31 | 1.11 | 0.26 | 0.60 | 0.56 | 2.18 | 2.37 | 1.04 | 2.37 | 1.09 | 2.75 | 2.17 | 0.60 | 1.85 | 1.31 | 1.86 | 0.67 | 0.59 | 1.36 | 0.68 | 2.94 | 0.96 | 0.89 | 0.93 | 1.15 | 1.15 |
| 4.25 | 1.44 | 0.33 | 0.38 | 0.94 | 0.30 | 0.60 | 0.47 | 2.68 | 3.17 | 1.34 | 2.26 | 0.88 | 2.26 | 0.49 | 0.80 | 2.68 | 1.34 | 2.13 | 0.66 | 0.98 | 1.48 | 1.16 | 3.40 | 0.82 | 1.59 | 1.07 | 1.28 | 1.59 |
| 4.35 | 1.34 | 0.35 | 0.39 | 0.92 | 0.34 | 0.63 | 0.49 | 2.21 | 2.62 | 1.56 | 1.75 | 1.02 | 2.45 | 2.33 | 0.90 | 2.39 | 1.40 | 2.69 | 0.79 | 1.26 | 1.57 | 1.28 | 3.02 | 0.87 | 1.63 | 0.99 | 1.19 | 1.75 |
| 4.45 | 1.31 | 0.40 | 0.39 | 0.87 | 0.33 | 0.62 | 0.50 | 1.33 | 2.50 | 1.52 | 1.45 | 1.17 | 2.45 | 2.00 | 1.00 | 2.45 | 1.70 | 1.62 | 0.91 | 1.50 | 1.61 | 1.40 | 3.68 | 1.09 | 1.56 | 1.36 | 1.00 | 1.22 |
| 4.55 | 1.21 | 0.40 | 0.34 | 0.79 | 0.33 | 0.61 | 0.53 | 1.92 | 3.41 | 1.85 | 2.07 | 1.04 | 2.51 | 2.77 | 1.52 | 1.97 | 1.04 | 2.93 | 0.93 | 1.65 | 1.64 | 1.51 | 2.35 | 0.99 | 1.65 | 1.14 | 1.04 | 1.27 |
| 4.65 | 1.14 | 0.51 | 0.44 | 0.74 | 0.38 | 0.74 | 0.46 | 1.32 | 2.45 | 2.11 | 1.88 | 0.71 | 1.53 | 2.45 | 1.71 | 1.48 | 1.66 | 1.64 | 1.03 | 1.81 | 1.73 | 1.55 | 1.84 | 1.12 | 1.63 | 1.12 | 1.17 | 1.02 |
| 4.75 | 1.01 | 0.47 | 0.44 | 0.73 | 0.37 | 0.76 | 0.51 | 0.68 | 2.34 | 1.73 | 1.91 | 0.98 | 1.91 | 1.36 | 1.75 | 2.05 | 1.47 | 2.05 | 1.10 | 2.14 | 1.72 | 1.72 | 1.95 | 1.05 | 1.42 | 0.90 | 1.49 | 1.46 |
| 4.85 | 0.94 | 0.57 | 0.43 | 0.70 | 0.41 | 0.76 | 0.60 | 1.22 | 2.01 | 1.93 | 1.03 | 0.77 | 1.22 | 1.60 | 2.00 | 2.06 | 1.12 | 1.78 | 1.12 | 2.05 | 1.72 | 1.77 | 1.31 | 1.17 | 0.89 | 1.01 | 1.22 | 1.69 |
| 4.95 | 0.92 | 0.62 | 0.49 | 0.67 | 0.56 | 0.79 | 0.61 | 0.72 | 2.20 | 1.83 | 1.39 | 0.83 | 1.94 | 1.35 | 1.86 | 1.93 | 1.26 | 2.07 | 1.25 | 2.32 | 1.62 | 1.76 | 1.26 | 1.01 | 1.53 | 1.12 | 1.17 | 0.99 |
| 5.05 | 0.90 | 0.66 | 0.58 | 0.69 | 0.55 | 0.79 | 0.66 | 1.12 | 2.25 | 1.92 | 1.64 | 0.56 | 1.34 | 1.22 | 1.84 | 1.47 | 0.95 | 2.16 | 1.24 | 2.00 | 1.66 | 1.69 | 0.77 | 0.78 | 1.17 | 0.89 | 1.15 | 0.95 |
| 5.15 | 0.90 | 0.68 | 0.60 | 0.67 | 0.56 | 0.78 | 0.75 | 1.25 | 2.04 | 1.68 | 1.25 | 0.71 | 1.70 | 1.58 | 1.87 | 1.20 | 1.04 | 1.12 | 1.17 | 2.25 | 1.67 | 1.70 | 1.33 | 0.79 | 1.45 | 0.81 | 1.21 | 0.66 |
| 5.25 | 0.89 | 0.82 | 0.72 | 0.69 | 0.71 | 0.81 | 0.72 | 0.80 | 1.80 | 1.85 | 1.24 | 0.88 | 1.52 | 1.04 | 1.86 | 1.20 | 1.46 | 1.52 | 1.28 | 1.91 | 1.50 | 1.51 | 0.96 | 0.76 | 0.92 | 0.96 | 1.08 | 1.60 |
| 5.35 | 0.92 | 0.89 | 0.80 | 0.68 | 0.72 | 0.84 | 0.75 | 1.00 | 1.69 | 1.67 | 1.42 | 0.64 | 1.19 | 1.46 | 1.76 | 1.23 | 0.77 | 1.23 | 1.35 | 1.94 | 1.41 | 1.81 | 0.69 | 0.62 | 1.16 | 0.79 | 1.06 | 1.08 |
| 5.45 | 0.91 | 0.91 | 0.78 | 0.69 | 0.80 | 0.89 | 0.86 | 0.37 | 0.97 | 1.76 | 1.45 | 0.73 | 1.00 | 1.11 | 1.76 | 1.00 | 1.00 | 1.30 | 1.34 | 1.80 | 1.38 | 1.46 | 0.60 | 0.76 | 1.04 | 1.06 | 0.83 | 1.86 |
| 5.55 | 0.91 | 0.98 | 0.87 | 0.74 | 0.91 | 0.97 | 0.88 | 0.50 | 1.43 | 1.45 | 0.96 | 0.86 | 1.18 | 1.50 | 1.57 | 0.79 | 0.86 | 1.22 | 1.26 | 1.80 | 1.32 | 1.71 | 0.79 | 0.59 | 1.14 | 1.07 | 1.02 | 0.86 |
| 5.65 | 0.88 | 1.00 | 0.90 | 0.78 | 1.05 | 1.00 | 0.97 | 0.62 | 1.11 | 1.45 | 1.14 | 0.67 | 1.07 | 0.83 | 1.51 | 1.04 | 0.85 | 0.93 | 1.34 | 1.80 | 1.25 | 1.58 | 0.97 | 0.60 | 1.03 | 1.05 | 0.90 | 1.25 |
| 5.75 | 0.87 | 1.13 | 1.11 | 0.79 | 1.05 | 1.06 | 0.98 | 0.47 | 1.07 | 1.48 | 0.80 | 0.58 | 0.73 | 0.47 | 1.50 | 0.90 | 0.85 | 1.00 | 1.24 | 1.68 | 1.25 | 1.36 | 0.80 | 0.70 | 0.73 | 1.05 | 0.92 | 0.66 |
| 5.85 | 0.88 | 1.09 | 1.07 | 0.85 | 1.11 | 1.01 | 1.07 | 0.26 | 0.71 | 1.46 | 0.55 | 0.58 | 0.74 | 0.52 | 1.46 | 0.93 | 0.77 | 1.00 | 1.28 | 1.51 | 1.22 | 1.53 | 0.97 | 0.74 | 0.81 | 1.00 | 0.87 | 0.52 |
| 5.95 | 0.88 | 1.14 | 1.24 | 0.88 | 1.24 | 1.07 | 1.16 | 0.56 | 0.53 | 1.32 | 0.69 | 0.84 | 0.84 | 0.44 | 1.39 | 0.37 | 0.75 | 0.97 | 1.27 | 1.44 | 1.19 | 1.30 | 0.44 | 0.65 | 0.69 | 0.90 | 0.84 | 0.87 |

At 1480 K:

| r (Å) | Cl–Cl | Cl–Ca | Cl–Sr | Cl–Cs | Cl–Eu | Cl–Hg | Cl–Pb | Ca–Ca | Ca–Sr | Ca–Cs | Ca–Eu | Ca–Hg | Ca–Pb | Sr–Sr | Sr–Cs | Sr–Eu | Sr–Hg | Sr–Pb | Cs–Cs | Cs–Eu | Cs–Hg | Cs–Pb | Eu–Eu | Eu–Hg | Eu–Pb | Hg–Hg | Hg–Pb | Pb–Pb |
| --- | --- | --- | --- | --- | --- | --- | --- | --- | --- | --- | --- | --- | --- | --- | --- | --- | --- | --- | --- | --- | --- | --- | --- | --- | --- | --- | --- | --- |
| 2.05 | 0 | 0 | 0 | 0 | 0 | 0.04 | 0 | 0 | 0 | 0 | 0 | 0 | 0 | 0 | 0 | 0 | 0 | 0 | 0 | 0 | 0 | 0 | 0 | 0 | 0 | 0 | 0 | 0 |
| 2.15 | 0 | 0 | 0 | 0 | 0 | 0.99 | 0 | 0 | 0 | 0 | 0 | 0 | 0 | 0 | 0 | 0 | 0 | 0 | 0 | 0 | 0 | 0 | 0 | 0 | 0 | 0 | 0 | 0 |
| 2.25 | 0 | 0.21 | 0 | 0 | 0.01 | 4.55 | 0.10 | 0 | 0 | 0 | 0 | 0 | 0 | 0 | 0 | 0 | 0 | 0 | 0 | 0 | 0 | 0 | 0 | 0 | 0 | 0 | 0 | 0 |
| 2.35 | 0 | 1.33 | 0.05 | 0 | 0.46 | 6.93 | 1.01 | 0 | 0 | 0 | 0 | 0 | 0 | 0 | 0 | 0 | 0 | 0 | 0 | 0 | 0 | 0 | 0 | 0 | 0 | 0 | 0 | 0 |
| 2.45 | 0 | 3.87 | 0.53 | 0 | 2.75 | 6.17 | 3.14 | 0 | 0 | 0 | 0 | 0 | 0 | 0 | 0 | 0 | 0 | 0 | 0 | 0 | 0 | 0 | 0 | 0 | 0 | 1.62 | 0 | 0 |
| 2.55 | 0 | 6.80 | 1.86 | 0 | 5.46 | 4.64 | 4.90 | 0 | 0 | 0 | 0 | 0 | 0 | 0 | 0 | 0 | 0 | 0 | 0 | 0 | 0 | 0 | 0 | 0 | 0 | 3.36 | 0 | 0 |
| 2.65 | 0 | 7.92 | 4.57 | 0.01 | 7.18 | 2.93 | 5.73 | 0 | 0 | 0 | 0 | 0 | 0 | 0 | 0 | 0 | 0 | 0 | 0 | 0 | 0 | 0 | 0 | 0 | 0 | 2.15 | 0 | 0 |
| 2.75 | 0.02 | 6.54 | 6.21 | 0.08 | 7.55 | 1.96 | 5.09 | 0 | 0 | 0 | 0 | 0 | 0 | 0 | 0 | 0 | 0 | 0 | 0 | 0 | 0 | 0 | 0 | 0 | 0 | 0.77 | 0 | 0 |
| 2.85 | 0.07 | 4.73 | 6.64 | 0.38 | 6.35 | 1.36 | 3.95 | 0 | 0 | 0 | 0 | 0 | 0 | 0 | 0 | 0 | 0 | 0 | 0 | 0 | 0.02 | 0 | 0 | 0 | 0 | 0.14 | 0 | 0 |
| 2.95 | 0.14 | 3.29 | 5.71 | 0.83 | 4.91 | 1.12 | 3.01 | 0 | 0 | 0 | 0 | 0.20 | 0 | 0 | 0 | 0 | 0.07 | 0 | 0 | 0 | 0 | 0 | 0 | 0 | 0 | 0.46 | 0 | 0 |
| 3.05 | 0.30 | 2.30 | 3.96 | 1.47 | 3.13 | 0.89 | 2.05 | 0 | 0 | 0 | 0 | 0.06 | 0 | 0 | 0 | 0 | 0 | 0 | 0 | 0 | 0.01 | 0 | 0 | 0.06 | 0 | 0.25 | 0.06 | 0.24 |
| 3.15 | 0.53 | 1.64 | 3.40 | 2.11 | 2.25 | 0.78 | 1.71 | 0 | 0 | 0 | 0 | 0.12 | 0 | 0 | 0 | 0 | 0.06 | 0.12 | 0 | 0 | 0.08 | 0 | 0 | 0.23 | 0 | 0.29 | 0.23 | 0.24 |
| 3.25 | 0.76 | 1.10 | 2.19 | 2.57 | 1.41 | 0.64 | 1.42 | 0 | 0 | 0 | 0 | 0.16 | 0 | 0 | 0.02 | 0 | 0.22 | 0 | 0.02 | 0 | 0.07 | 0.02 | 0 | 0.11 | 0 | 0.27 | 0.27 | 0 |
| 3.35 | 1.01 | 0.79 | 1.47 | 2.54 | 0.87 | 0.63 | 1.06 | 0.21 | 0 | 0 | 0 | 0.61 | 0 | 0 | 0.05 | 0.20 | 0.31 | 0 | 0.03 | 0 | 0.17 | 0.02 | 0.20 | 0.10 | 0.10 | 0.51 | 0.30 | 0 |
| 3.45 | 1.26 | 0.63 | 1.19 | 2.46 | 0.76 | 0.62 | 1.08 | 0.77 | 0 | 0 | 0.19 | 1.06 | 0.19 | 0 | 0.03 | 0 | 0.49 | 0.10 | 0.09 | 0.06 | 0.30 | 0.06 | 0 | 0.24 | 0 | 0.34 | 0.53 | 0.20 |
| 3.55 | 1.46 | 0.45 | 0.94 | 2.35 | 0.55 | 0.60 | 0.95 | 0.54 | 0.46 | 0.05 | 0.27 | 0.96 | 0.09 | 0 | 0.08 | 0 | 0.73 | 0.18 | 0.12 | 0.02 | 0.37 | 0.11 | 0 | 0.27 | 0.09 | 0.68 | 0.50 | 0 |
| 3.65 | 1.65 | 0.41 | 0.63 | 2.01 | 0.48 | 0.57 | 0.73 | 1.21 | 0.26 | 0.22 | 0.35 | 0.99 | 0.95 | 0.69 | 0.07 | 0.34 | 0.69 | 0.26 | 0.19 | 0.09 | 0.38 | 0.20 | 0.35 | 0.64 | 0.60 | 0.82 | 0.48 | 0.17 |
| 3.75 | 1.64 | 0.35 | 0.64 | 1.81 | 0.33 | 0.50 | 0.66 | 1.30 | 0.49 | 0.45 | 0.25 | 0.82 | 1.15 | 1.15 | 0.19 | 0.73 | 0.74 | 0.65 | 0.33 | 0.16 | 0.62 | 0.26 | 0.65 | 0.57 | 0.49 | 0.41 | 0.78 | 0.65 |
| 3.85 | 1.66 | 0.31 | 0.46 | 1.52 | 0.37 | 0.60 | 0.53 | 1.87 | 0.78 | 0.36 | 0.31 | 1.13 | 0.39 | 0.93 | 0.23 | 0.54 | 0.77 | 0.77 | 0.44 | 0.21 | 0.92 | 0.45 | 1.24 | 0.78 | 0.85 | 0.81 | 0.93 | 0.78 |
| 3.95 | 1.64 | 0.31 | 0.41 | 1.39 | 0.30 | 0.54 | 0.61 | 2.22 | 0.74 | 0.65 | 0.51 | 1.69 | 1.18 | 1.63 | 0.29 | 1.11 | 0.95 | 1.33 | 0.54 | 0.42 | 1.00 | 0.51 | 2.50 | 0.77 | 0.73 | 0.66 | 1.00 | 0.15 |
| 4.05 | 1.67 | 0.26 | 0.38 | 1.22 | 0.33 | 0.54 | 0.66 | 2.93 | 1.19 | 1.03 | 1.47 | 1.50 | 1.89 | 2.79 | 0.47 | 1.82 | 1.15 | 1.33 | 0.53 | 0.68 | 1.14 | 0.98 | 1.54 | 0.60 | 1.54 | 0.63 | 1.08 | 0.70 |
| 4.15 | 1.49 | 0.33 | 0.46 | 1.09 | 0.33 | 0.58 | 0.55 | 1.47 | 1.74 | 1.13 | 0.93 | 1.94 | 1.46 | 2.53 | 0.70 | 2.27 | 1.30 | 2.53 | 0.61 | 0.78 | 1.38 | 0.87 | 2.41 | 0.94 | 1.47 | 0.80 | 1.30 | 1.33 |
| 4.25 | 1.46 | 0.36 | 0.43 | 1.03 | 0.31 | 0.56 | 0.52 | 1.65 | 1.34 | 1.35 | 0.70 | 1.66 | 1.60 | 3.05 | 0.90 | 1.92 | 1.81 | 2.03 | 0.70 | 0.92 | 1.41 | 1.21 | 2.41 | 1.05 | 1.65 | 1.36 | 1.81 | 0.89 |
| 4.35 | 1.39 | 0.37 | 0.39 | 0.94 | 0.33 | 0.65 | 0.48 | 2.68 | 1.71 | 1.44 | 0.97 | 1.64 | 1.34 | 3.78 | 0.87 | 2.97 | 1.03 | 1.82 | 0.87 | 1.35 | 1.49 | 1.12 | 1.82 | 1.09 | 1.52 | 0.85 | 1.30 | 1.33 |
| 4.45 | 1.36 | 0.40 | 0.42 | 0.84 | 0.40 | 0.63 | 0.54 | 1.97 | 2.15 | 1.52 | 0.99 | 1.48 | 2.09 | 3.13 | 1.28 | 1.92 | 1.07 | 1.68 | 0.81 | 1.49 | 1.37 | 1.34 | 2.21 | 0.99 | 2.03 | 1.05 | 1.51 | 0.69 |
| 4.55 | 1.20 | 0.39 | 0.48 | 0.81 | 0.37 | 0.71 | 0.48 | 1.56 | 1.66 | 2.12 | 1.00 | 1.47 | 1.78 | 3.65 | 1.39 | 1.94 | 1.11 | 2.16 | 1.04 | 1.92 | 1.51 | 1.42 | 2.01 | 1.03 | 1.55 | 1.20 | 1.17 | 1.99 |
| 4.65 | 1.17 | 0.42 | 0.52 | 0.76 | 0.40 | 0.77 | 0.51 | 1.39 | 1.70 | 1.84 | 1.34 | 1.09 | 1.65 | 2.44 | 1.48 | 2.92 | 1.38 | 2.23 | 1.00 | 1.71 | 1.57 | 1.62 | 1.49 | 0.96 | 1.44 | 0.88 | 1.33 | 1.28 |
| 4.75 | 1.03 | 0.49 | 0.45 | 0.76 | 0.47 | 0.74 | 0.55 | 1.73 | 1.17 | 1.82 | 0.87 | 1.37 | 1.32 | 2.64 | 1.43 | 2.24 | 1.35 | 2.14 | 1.09 | 1.77 | 1.49 | 1.80 | 2.34 | 0.94 | 1.47 | 1.14 | 1.02 | 0.72 |
| 4.85 | 0.99 | 0.52 | 0.50 | 0.73 | 0.49 | 0.79 | 0.59 | 1.26 | 1.46 | 1.89 | 1.03 | 1.27 | 1.18 | 2.93 | 1.64 | 2.34 | 1.49 | 1.81 | 1.17 | 2.02 | 1.73 | 1.68 | 2.34 | 0.90 | 1.41 | 1.30 | 1.66 | 1.27 |
| 4.95 | 0.97 | 0.53 | 0.58 | 0.70 | 0.52 | 0.76 | 0.63 | 1.41 | 1.08 | 2.17 | 1.22 | 1.24 | 1.83 | 2.53 | 1.64 | 2.07 | 1.29 | 1.31 | 1.29 | 2.06 | 1.61 | 1.53 | 1.98 | 1.01 | 1.08 | 1.08 | 1.38 | 0.66 |
| 5.05 | 0.93 | 0.63 | 0.56 | 0.71 | 0.53 | 0.79 | 0.66 | 2.07 | 1.17 | 1.72 | 0.77 | 1.22 | 1.18 | 2.08 | 1.80 | 1.58 | 1.20 | 2.03 | 1.18 | 1.90 | 1.46 | 1.80 | 1.08 | 0.81 | 1.58 | 0.94 | 1.35 | 1.35 |
| 5.15 | 0.92 | 0.66 | 0.70 | 0.69 | 0.59 | 0.89 | 0.74 | 0.95 | 0.96 | 1.91 | 1.04 | 0.95 | 1.56 | 1.56 | 1.50 | 1.78 | 1.41 | 1.73 | 1.24 | 2.08 | 1.57 | 1.50 | 1.99 | 0.59 | 1.26 | 1.08 | 1.15 | 1.47 |
| 5.25 | 0.90 | 0.75 | 0.64 | 0.71 | 0.65 | 0.83 | 0.71 | 1.16 | 0.79 | 2.04 | 0.84 | 1.02 | 1.17 | 1.58 | 1.63 | 2.13 | 0.96 | 1.25 | 1.28 | 1.91 | 1.41 | 1.78 | 1.58 | 0.81 | 1.46 | 0.94 | 1.50 | 1.08 |
| 5.35 | 0.93 | 0.73 | 0.78 | 0.71 | 0.75 | 0.95 | 0.77 | 0.72 | 1.12 | 1.70 | 0.97 | 0.76 | 1.28 | 1.61 | 1.83 | 1.85 | 1.02 | 1.41 | 1.32 | 2.01 | 1.43 | 1.51 | 1.45 | 0.68 | 1.16 | 1.04 | 1.41 | 0.88 |
| 5.45 | 0.91 | 0.85 | 0.82 | 0.75 | 0.74 | 0.95 | 0.88 | 1.01 | 0.66 | 1.81 | 0.77 | 0.64 | 1.43 | 1.47 | 1.58 | 1.08 | 0.82 | 1.35 | 1.21 | 1.76 | 1.37 | 1.55 | 1.93 | 0.87 | 1.24 | 0.91 | 0.85 | 0.62 |
| 5.55 | 0.90 | 0.95 | 0.94 | 0.76 | 0.87 | 0.99 | 0.91 | 0.60 | 0.78 | 1.64 | 0.71 | 0.97 | 0.78 | 1.42 | 1.64 | 1.94 | 1.08 | 1.34 | 1.23 | 1.61 | 1.38 | 1.44 | 0.67 | 1.12 | 0.86 | 0.88 | 1.25 | 0.75 |
| 5.65 | 0.89 | 0.97 | 0.98 | 0.78 | 0.92 | 1.01 | 0.97 | 0.29 | 0.51 | 1.68 | 0.68 | 1.01 | 0.79 | 1.30 | 1.41 | 0.94 | 0.77 | 1.58 | 1.33 | 1.64 | 1.32 | 1.50 | 0.50 | 0.70 | 1.19 | 0.92 | 1.08 | 0.72 |
| 5.75 | 0.89 | 1.09 | 1.00 | 0.79 | 1.00 | 1.04 | 1.09 | 0.70 | 0.94 | 1.70 | 0.52 | 0.94 | 1.08 | 1.39 | 1.50 | 0.94 | 0.97 | 1.29 | 1.24 | 1.70 | 1.21 | 1.53 | 0.28 | 0.59 | 0.63 | 0.87 | 1.08 | 0.90 |
| 5.85 | 0.88 | 1.02 | 1.02 | 0.84 | 1.01 | 1.01 | 1.13 | 0.47 | 0.27 | 1.41 | 0.74 | 0.99 | 1.01 | 1.14 | 1.38 | 0.91 | 0.62 | 0.94 | 1.15 | 1.61 | 1.15 | 1.37 | 0.87 | 0.69 | 0.74 | 0.80 | 0.91 | 0.54 |
| 5.95 | 0.88 | 1.09 | 1.17 | 0.89 | 1.09 | 1.09 | 1.03 | 0.32 | 0.45 | 1.36 | 0.23 | 0.66 | 0.58 | 0.72 | 1.40 | 0.52 | 0.81 | 1.07 | 1.20 | 1.46 | 1.16 | 1.15 | 0.52 | 0.63 | 0.68 | 1.10 | 0.96 | 0.46 |

At 1660 K:

| r (Å) | Cl–Cl | Cl–Ca | Cl–Sr | Cl–Cs | Cl–Eu | Cl–Hg | Cl–Pb | Ca–Ca | Ca–Sr | Ca–Cs | Ca–Eu | Ca–Hg | Ca–Pb | Sr–Sr | Sr–Cs | Sr–Eu | Sr–Hg | Sr–Pb | Cs–Cs | Cs–Eu | Cs–Hg | Cs–Pb | Eu–Eu | Eu–Hg | Eu–Pb | Hg–Hg | Hg–Pb | Pb–Pb |
| --- | --- | --- | --- | --- | --- | --- | --- | --- | --- | --- | --- | --- | --- | --- | --- | --- | --- | --- | --- | --- | --- | --- | --- | --- | --- | --- | --- | --- |
| 2.05 | 0 | 0 | 0 | 0 | 0 | 0.16 | 0 | 0 | 0 | 0 | 0 | 0 | 0 | 0 | 0 | 0 | 0 | 0 | 0 | 0 | 0 | 0 | 0 | 0 | 0 | 0 | 0 | 0 |
| 2.15 | 0 | 0 | 0 | 0 | 0 | 1.50 | 0 | 0 | 0 | 0 | 0 | 0 | 0 | 0 | 0 | 0 | 0 | 0 | 0 | 0 | 0 | 0 | 0 | 0 | 0 | 0 | 0 | 0 |
| 2.25 | 0 | 0.33 | 0 | 0 | 0.10 | 5.26 | 0.24 | 0 | 0 | 0 | 0 | 0 | 0 | 0 | 0 | 0 | 0 | 0 | 0 | 0 | 0 | 0 | 0 | 0 | 0 | 0 | 0 | 0 |
| 2.35 | 0 | 2.04 | 0.09 | 0 | 1.19 | 7.54 | 1.33 | 0 | 0 | 0 | 0 | 0 | 0 | 0 | 0 | 0 | 0 | 0 | 0 | 0 | 0 | 0 | 0 | 0 | 0 | 0.11 | 0 | 0 |
| 2.45 | 0 | 4.28 | 0.79 | 0 | 3.59 | 6.62 | 3.88 | 0 | 0 | 0 | 0 | 0 | 0 | 0 | 0 | 0 | 0 | 0 | 0 | 0 | 0 | 0 | 0 | 0 | 0 | 0.22 | 0 | 0 |
| 2.55 | 0 | 7.34 | 2.77 | 0 | 6.39 | 4.51 | 5.29 | 0 | 0 | 0 | 0 | 0 | 0 | 0 | 0 | 0 | 0 | 0 | 0 | 0 | 0 | 0 | 0 | 0 | 0 | 0.79 | 0 | 0 |
| 2.65 | 0.01 | 7.85 | 5.23 | 0.03 | 8.18 | 2.74 | 5.70 | 0 | 0 | 0 | 0 | 0.09 | 0 | 0 | 0 | 0 | 0 | 0 | 0 | 0 | 0 | 0 | 0 | 0 | 0 | 0.37 | 0 | 0 |
| 2.75 | 0.03 | 6.26 | 6.54 | 0.15 | 7.97 | 1.74 | 5.62 | 0 | 0 | 0 | 0 | 0 | 0 | 0 | 0 | 0 | 0 | 0 | 0 | 0 | 0 | 0 | 0 | 0 | 0 | 0.09 | 0 | 0 |
| 2.85 | 0.09 | 5.22 | 6.45 | 0.53 | 5.98 | 1.49 | 3.96 | 0 | 0 | 0 | 0 | 0.08 | 0 | 0 | 0 | 0 | 0 | 0 | 0 | 0 | 0.01 | 0 | 0 | 0 | 0 | 0.24 | 0.08 | 0 |
| 2.95 | 0.19 | 3.47 | 5.75 | 1.03 | 4.68 | 1.04 | 2.69 | 0 | 0 | 0 | 0 | 0.15 | 0 | 0 | 0 | 0 | 0.07 | 0 | 0 | 0 | 0.01 | 0 | 0 | 0 | 0 | 0.29 | 0.07 | 0 |
| 3.05 | 0.34 | 2.51 | 4.15 | 1.67 | 3.20 | 0.87 | 2.21 | 0 | 0 | 0 | 0 | 0.07 | 0 | 0 | 0 | 0 | 0 | 0 | 0 | 0 | 0.03 | 0.02 | 0 | 0.07 | 0.14 | 0.21 | 0.21 | 0 |
| 3.15 | 0.55 | 1.78 | 3.22 | 2.18 | 2.18 | 0.78 | 1.90 | 0.77 | 0 | 0.02 | 0 | 0.06 | 0 | 0 | 0 | 0 | 0.13 | 0 | 0.01 | 0 | 0.12 | 0 | 0 | 0.06 | 0 | 0.39 | 0 | 0 |
| 3.25 | 0.76 | 1.34 | 2.22 | 2.51 | 1.50 | 0.68 | 1.52 | 0 | 0 | 0.02 | 0 | 0.24 | 0.12 | 0 | 0.06 | 0.12 | 0.12 | 0.12 | 0.03 | 0 | 0.12 | 0.02 | 0.24 | 0.06 | 0 | 0.30 | 0.18 | 0 |
| 3.35 | 1.05 | 0.80 | 1.62 | 2.39 | 0.98 | 0.67 | 1.24 | 0.23 | 0.12 | 0.06 | 0 | 0.11 | 0.45 | 0.23 | 0.02 | 0 | 0.11 | 0 | 0.03 | 0 | 0.31 | 0.04 | 0 | 0.57 | 0.12 | 0.68 | 0.28 | 0 |
| 3.45 | 1.26 | 0.65 | 1.24 | 2.35 | 0.80 | 0.53 | 1.06 | 0.21 | 0.22 | 0.12 | 0.11 | 0.43 | 0.33 | 0.21 | 0.07 | 0.22 | 0.21 | 0 | 0.09 | 0.05 | 0.34 | 0.18 | 0 | 0.27 | 0.32 | 0.86 | 0.33 | 0.43 |
| 3.55 | 1.39 | 0.58 | 1.03 | 2.17 | 0.61 | 0.55 | 0.75 | 0.20 | 0.30 | 0.07 | 0.31 | 0.56 | 0.10 | 0.61 | 0.08 | 0.20 | 0.71 | 0.20 | 0.13 | 0.08 | 0.51 | 0.17 | 0.41 | 0.71 | 0.10 | 0.71 | 0.41 | 0.21 |
| 3.65 | 1.54 | 0.46 | 0.73 | 1.99 | 0.56 | 0.51 | 0.85 | 2.51 | 0.68 | 0.19 | 0.67 | 0.82 | 0.48 | 0.39 | 0.10 | 0.48 | 0.43 | 0.67 | 0.22 | 0.11 | 0.63 | 0.21 | 0 | 0.67 | 0.29 | 0.77 | 0.48 | 0 |
| 3.75 | 1.63 | 0.40 | 0.59 | 1.80 | 0.42 | 0.55 | 0.70 | 1.10 | 0.73 | 0.35 | 0.73 | 0.73 | 1.00 | 0.55 | 0.35 | 0.73 | 0.59 | 0.82 | 0.22 | 0.18 | 0.81 | 0.35 | 0 | 1.00 | 0.45 | 0.68 | 0.59 | 0.55 |
| 3.85 | 1.60 | 0.39 | 0.54 | 1.53 | 0.33 | 0.54 | 0.75 | 1.38 | 1.39 | 0.49 | 0.86 | 0.87 | 1.31 | 0.69 | 0.30 | 1.12 | 1.25 | 0.87 | 0.32 | 0.32 | 0.99 | 0.43 | 0.35 | 0.69 | 0.95 | 0.82 | 1.00 | 0.35 |
| 3.95 | 1.67 | 0.36 | 0.56 | 1.40 | 0.33 | 0.57 | 0.67 | 1.98 | 2.21 | 0.74 | 0.90 | 1.15 | 1.07 | 1.15 | 0.34 | 1.06 | 1.20 | 1.07 | 0.41 | 0.40 | 1.03 | 0.68 | 0.33 | 0.91 | 1.07 | 0.86 | 0.75 | 0.67 |
| 4.05 | 1.60 | 0.46 | 0.47 | 1.23 | 0.33 | 0.54 | 0.53 | 2.96 | 2.49 | 1.04 | 0.94 | 1.02 | 1.71 | 1.25 | 0.49 | 1.56 | 1.40 | 1.33 | 0.48 | 0.64 | 1.09 | 0.84 | 0.95 | 1.13 | 2.19 | 0.86 | 0.66 | 0.47 |
| 4.15 | 1.58 | 0.44 | 0.42 | 1.17 | 0.34 | 0.55 | 0.53 | 3.12 | 1.57 | 1.10 | 1.72 | 0.67 | 1.42 | 2.09 | 0.62 | 2.01 | 0.82 | 2.23 | 0.60 | 0.67 | 1.44 | 0.87 | 1.05 | 0.86 | 1.48 | 0.82 | 0.86 | 0.45 |
| 4.25 | 1.48 | 0.36 | 0.47 | 1.03 | 0.43 | 0.53 | 0.69 | 2.13 | 2.63 | 1.11 | 2.05 | 0.57 | 1.56 | 2.41 | 0.83 | 1.64 | 1.56 | 1.71 | 0.69 | 1.06 | 1.35 | 1.08 | 1.42 | 1.21 | 2.20 | 0.93 | 0.89 | 1.13 |
| 4.35 | 1.42 | 0.49 | 0.55 | 0.95 | 0.25 | 0.63 | 0.65 | 2.98 | 2.10 | 1.37 | 1.84 | 1.15 | 2.10 | 1.36 | 1.03 | 2.44 | 1.08 | 2.10 | 0.79 | 1.02 | 1.58 | 0.98 | 0.95 | 1.08 | 1.08 | 0.75 | 0.81 | 0.81 |
| 4.45 | 1.34 | 0.46 | 0.41 | 0.87 | 0.36 | 0.67 | 0.52 | 3.50 | 2.59 | 1.57 | 1.62 | 0.84 | 1.49 | 2.85 | 1.20 | 2.60 | 0.91 | 2.27 | 0.82 | 1.36 | 1.44 | 1.39 | 1.05 | 1.27 | 1.81 | 0.71 | 1.39 | 1.04 |
| 4.55 | 1.31 | 0.48 | 0.45 | 0.84 | 0.39 | 0.58 | 0.56 | 2.60 | 2.66 | 1.70 | 1.43 | 0.99 | 1.67 | 2.74 | 1.61 | 2.35 | 1.08 | 2.66 | 0.91 | 1.48 | 1.62 | 1.53 | 1.73 | 0.87 | 2.47 | 1.02 | 1.18 | 0.50 |
| 4.65 | 1.23 | 0.52 | 0.53 | 0.80 | 0.41 | 0.68 | 0.48 | 1.78 | 1.78 | 1.53 | 1.65 | 0.77 | 2.20 | 1.19 | 1.44 | 2.44 | 1.28 | 2.02 | 0.90 | 1.66 | 1.61 | 1.34 | 1.07 | 1.04 | 1.96 | 0.74 | 1.43 | 0.95 |
| 4.75 | 1.11 | 0.57 | 0.48 | 0.79 | 0.40 | 0.66 | 0.66 | 1.36 | 1.81 | 1.76 | 1.53 | 0.83 | 1.60 | 2.05 | 1.72 | 1.82 | 1.31 | 2.11 | 1.05 | 1.84 | 1.63 | 1.56 | 0.46 | 0.85 | 2.68 | 1.08 | 0.97 | 0.80 |
| 4.85 | 1.06 | 0.48 | 0.50 | 0.79 | 0.50 | 0.73 | 0.58 | 1.30 | 1.91 | 1.85 | 1.53 | 0.79 | 1.42 | 2.07 | 1.66 | 2.24 | 0.96 | 1.80 | 1.11 | 2.04 | 1.67 | 1.51 | 0.54 | 0.90 | 2.95 | 0.84 | 1.26 | 1.20 |
| 4.95 | 1.02 | 0.53 | 0.61 | 0.73 | 0.51 | 0.72 | 0.65 | 1.79 | 1.99 | 1.77 | 1.57 | 1.16 | 1.99 | 2.30 | 1.70 | 1.89 | 0.78 | 1.73 | 1.11 | 1.96 | 1.61 | 1.61 | 0.53 | 0.97 | 1.88 | 1.07 | 0.86 | 0.52 |
| 5.05 | 0.99 | 0.66 | 0.67 | 0.76 | 0.58 | 0.72 | 0.76 | 0.91 | 1.61 | 1.77 | 1.26 | 1.00 | 2.17 | 2.01 | 1.74 | 2.51 | 0.90 | 2.16 | 1.11 | 1.96 | 1.47 | 1.73 | 0.91 | 1.01 | 1.66 | 1.08 | 1.11 | 0.70 |
| 5.15 | 0.95 | 0.72 | 0.69 | 0.77 | 0.59 | 0.83 | 0.76 | 1.94 | 2.27 | 1.88 | 1.36 | 0.77 | 1.11 | 1.74 | 1.69 | 1.21 | 0.58 | 1.79 | 1.10 | 1.87 | 1.56 | 1.56 | 0.97 | 0.94 | 1.79 | 0.85 | 0.92 | 0.77 |
| 5.25 | 0.93 | 0.83 | 0.72 | 0.76 | 0.66 | 0.89 | 0.70 | 1.03 | 1.30 | 1.75 | 1.26 | 0.86 | 1.72 | 1.30 | 1.75 | 1.44 | 0.77 | 1.45 | 1.16 | 1.75 | 1.53 | 1.61 | 1.02 | 1.14 | 1.82 | 0.70 | 1.25 | 0.46 |
| 5.35 | 0.90 | 0.83 | 0.77 | 0.76 | 0.72 | 0.91 | 0.79 | 1.88 | 1.79 | 1.44 | 1.39 | 0.67 | 1.30 | 1.53 | 1.76 | 1.65 | 0.76 | 1.44 | 1.27 | 2.09 | 1.36 | 1.46 | 0.81 | 0.87 | 1.30 | 1.03 | 0.97 | 0.54 |
| 5.45 | 0.93 | 0.89 | 0.78 | 0.77 | 0.80 | 0.86 | 0.93 | 1.73 | 1.60 | 1.85 | 0.99 | 0.73 | 1.77 | 1.38 | 1.45 | 1.34 | 0.69 | 1.47 | 1.15 | 1.74 | 1.37 | 1.65 | 0.69 | 0.71 | 1.29 | 1.02 | 1.06 | 1.12 |
| 5.55 | 0.90 | 0.92 | 0.93 | 0.81 | 0.81 | 0.92 | 0.97 | 1.00 | 1.42 | 1.63 | 0.96 | 0.56 | 1.09 | 1.50 | 1.71 | 1.08 | 0.67 | 0.83 | 1.20 | 1.64 | 1.32 | 1.35 | 0.75 | 1.19 | 1.25 | 0.81 | 1.12 | 0.42 |
| 5.65 | 0.89 | 1.02 | 0.93 | 0.78 | 0.99 | 0.89 | 1.00 | 1.12 | 1.40 | 1.71 | 0.68 | 0.76 | 1.00 | 2.01 | 1.87 | 1.53 | 0.76 | 1.37 | 1.25 | 1.64 | 1.51 | 1.44 | 0.32 | 1.05 | 1.25 | 0.74 | 0.62 | 1.29 |
| 5.75 | 0.88 | 1.00 | 1.10 | 0.81 | 0.96 | 1.05 | 1.00 | 0.78 | 0.85 | 1.55 | 0.54 | 0.60 | 1.09 | 1.17 | 1.54 | 0.97 | 0.64 | 1.28 | 1.18 | 1.46 | 1.28 | 1.48 | 0.39 | 0.89 | 1.09 | 0.97 | 0.95 | 0.94 |
| 5.85 | 0.88 | 1.06 | 1.13 | 0.84 | 1.01 | 1.00 | 1.01 | 0.22 | 0.75 | 1.42 | 0.45 | 0.69 | 1.28 | 0.90 | 1.52 | 0.98 | 0.67 | 1.13 | 1.17 | 1.49 | 1.16 | 1.41 | 0.23 | 0.68 | 1.20 | 0.82 | 0.82 | 0.75 |
| 5.95 | 0.89 | 1.19 | 1.12 | 0.89 | 1.08 | 0.99 | 1.02 | 0.80 | 1.09 | 1.51 | 0.51 | 0.76 | 0.84 | 0.87 | 1.64 | 0.83 | 0.51 | 1.05 | 1.19 | 1.33 | 1.23 | 1.27 | 0.72 | 0.63 | 1.09 | 0.92 | 0.72 | 0.58 |

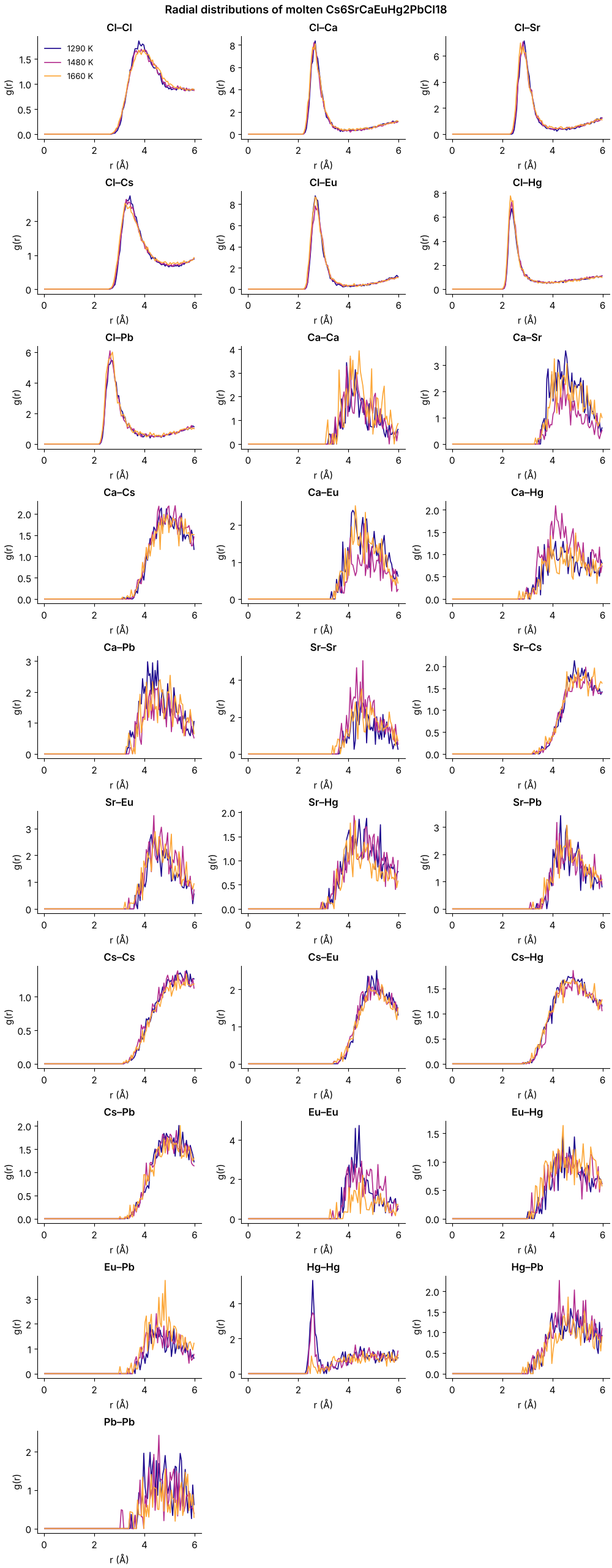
The radial distribution of each pair of elements in molten Cs6SrCaEuHg2PbCl18, at 1290, 1480 and 1660 K.

The number of neighbours is the integral of 4πr²ρ g(r) out to the minimum after the first peak, on the finer steps. A peak under 0.8 doesn't count, and a pair is left out unless g(r), smoothed, then falls to under 1 and under 0.6 of the peak within the range gathered.

| T (K) | Pair | Peak (Å) | Height | Minimum (Å) | Of the second round the first | Of the first round the second |
| --- | --- | --- | --- | --- | --- | --- |
| 1290 | Cl–Cl | 3.78 | 1.9 | 5.85 | 10.24 | 10.24 |
| 1660 | Cl–Cl | 3.98 | 1.7 | 5.80 | 8.76 | 8.76 |
| 1290 | Cl–Ca | 2.68 | 8.4 | 3.75 | 0.29 | 5.31 |
| 1480 | Cl–Ca | 2.62 | 8.2 | 4.10 | 0.29 | 5.29 |
| 1660 | Cl–Ca | 2.68 | 8.1 | 3.90 | 0.27 | 4.94 |
| 1290 | Cl–Sr | 2.88 | 7.1 | 4.20 | 0.33 | 5.98 |
| 1480 | Cl–Sr | 2.83 | 7.1 | 4.05 | 0.32 | 5.67 |
| 1660 | Cl–Sr | 2.73 | 7.0 | 4.20 | 0.31 | 5.54 |
| 1290 | Cl–Cs | 3.43 | 2.8 | 5.10 | 2.41 | 7.24 |
| 1480 | Cl–Cs | 3.28 | 2.6 | 5.05 | 2.27 | 6.81 |
| 1660 | Cl–Cs | 3.23 | 2.5 | 5.00 | 2.02 | 6.07 |
| 1290 | Cl–Eu | 2.68 | 8.8 | 3.85 | 0.32 | 5.81 |
| 1480 | Cl–Eu | 2.68 | 7.8 | 4.30 | 0.33 | 5.96 |
| 1660 | Cl–Eu | 2.68 | 8.7 | 4.40 | 0.32 | 5.80 |
| 1290 | Cl–Hg | 2.38 | 6.7 | 3.95 | 0.45 | 4.01 |
| 1480 | Cl–Hg | 2.38 | 7.3 | 3.80 | 0.43 | 3.83 |
| 1660 | Cl–Hg | 2.33 | 7.8 | 3.70 | 0.38 | 3.44 |
| 1290 | Cl–Pb | 2.68 | 5.5 | 4.70 | 0.35 | 6.23 |
| 1480 | Cl–Pb | 2.62 | 6.1 | 4.40 | 0.31 | 5.50 |
| 1660 | Cl–Pb | 2.73 | 6.0 | 4.65 | 0.31 | 5.63 |
| 1290 | Ca–Ca | 4.28 | 3.1 | 5.00 | 0.37 | 0.37 |
| 1290 | Ca–Hg | 4.12 | 1.3 | 5.80 | 0.76 | 0.38 |
| 1480 | Ca–Hg | 4.12 | 2.1 | 5.45 | 0.88 | 0.44 |
| 1290 | Ca–Pb | 4.12 | 3.0 | 5.85 | 0.72 | 0.72 |
| 1480 | Ca–Pb | 4.53 | 2.1 | 5.65 | 0.51 | 0.51 |
| 1290 | Eu–Eu | 4.42 | 4.7 | 5.50 | 0.59 | 0.59 |
| 1290 | Eu–Hg | 4.88 | 1.4 | 5.60 | 0.65 | 0.33 |
| 1290 | Hg–Hg | 2.58 | 5.3 | 3.05 | 0.15 | 0.15 |
| 1480 | Hg–Hg | 2.58 | 3.5 | 2.90 | 0.09 | 0.09 |
| 1480 | Pb–Pb | 4.58 | 2.4 | 4.80 | 0.18 | 0.18 |
| 1660 | Pb–Pb | 4.28 | 1.4 | 5.25 | 0.18 | 0.18 |

## Diffusion

The mean squared displacement of Cl, in Å²:

| Time (ps) | 1290 K | 1480 K | 1660 K |
| --- | --- | --- | --- |
| 0.1 | 0.55 | 0.64 | 0.75 |
| 0.2 | 1.25 | 1.49 | 1.82 |
| 0.3 | 1.85 | 2.25 | 2.83 |
| 0.4 | 2.44 | 3.01 | 3.86 |
| 0.7 | 4.20 | 5.27 | 6.98 |
| 1.2 | 6.96 | 8.93 | 12.03 |
| 1.9 | 10.55 | 13.84 | 18.93 |
| 3.1 | 16.48 | 22.11 | 30.25 |
| 5.0 | 25.38 | 34.94 | 47.97 |
| 7.5 | 36.73 | 51.74 | 72.76 |
| 10.0 | 47.48 | 68.83 | 94.61 |
| 12.5 | 58.26 | 86.13 | 115.64 |
| 15.0 | 69.71 | 102.49 | 136.97 |
| 17.5 | 79.95 | 118.26 | 156.79 |
| 20.0 | 90.18 | 135.14 | 176.05 |

The mean squared displacement of Ca, in Å²:

| Time (ps) | 1290 K | 1480 K | 1660 K |
| --- | --- | --- | --- |
| 0.1 | 0.36 | 0.43 | 0.50 |
| 0.2 | 0.74 | 0.89 | 1.10 |
| 0.3 | 1.04 | 1.30 | 1.66 |
| 0.4 | 1.36 | 1.72 | 2.26 |
| 0.7 | 2.34 | 2.98 | 4.17 |
| 1.2 | 3.92 | 5.07 | 7.49 |
| 1.9 | 6.06 | 8.19 | 12.17 |
| 3.1 | 9.72 | 13.08 | 20.36 |
| 5.0 | 14.81 | 20.99 | 34.10 |
| 7.5 | 21.80 | 32.10 | 53.23 |
| 10.0 | 29.25 | 43.16 | 70.03 |
| 12.5 | 36.31 | 52.95 | 85.82 |
| 15.0 | 42.81 | 62.58 | 104.44 |
| 17.5 | 48.97 | 71.92 | 122.88 |
| 20.0 | 52.68 | 83.38 | 138.08 |

The mean squared displacement of Sr, in Å²:

| Time (ps) | 1290 K | 1480 K | 1660 K |
| --- | --- | --- | --- |
| 0.1 | 0.25 | 0.30 | 0.33 |
| 0.2 | 0.62 | 0.77 | 0.86 |
| 0.3 | 0.95 | 1.20 | 1.38 |
| 0.4 | 1.24 | 1.59 | 1.88 |
| 0.7 | 2.13 | 2.80 | 3.50 |
| 1.2 | 3.51 | 4.87 | 6.14 |
| 1.9 | 5.32 | 7.94 | 9.57 |
| 3.1 | 8.33 | 13.10 | 15.18 |
| 5.0 | 12.76 | 22.53 | 23.68 |
| 7.5 | 18.87 | 35.27 | 35.60 |
| 10.0 | 25.11 | 48.77 | 46.07 |
| 12.5 | 31.02 | 62.16 | 58.27 |
| 15.0 | 37.71 | 76.69 | 68.02 |
| 17.5 | 43.36 | 91.16 | 78.60 |
| 20.0 | 50.40 | 107.23 | 84.89 |

The mean squared displacement of Cs, in Å²:

| Time (ps) | 1290 K | 1480 K | 1660 K |
| --- | --- | --- | --- |
| 0.1 | 0.22 | 0.24 | 0.29 |
| 0.2 | 0.76 | 0.84 | 1.00 |
| 0.3 | 1.43 | 1.60 | 1.93 |
| 0.4 | 2.13 | 2.38 | 2.94 |
| 0.7 | 4.01 | 4.56 | 5.98 |
| 1.2 | 6.75 | 7.93 | 10.83 |
| 1.9 | 10.39 | 12.57 | 17.60 |
| 3.1 | 16.50 | 20.33 | 29.38 |
| 5.0 | 25.98 | 32.27 | 47.88 |
| 7.5 | 38.08 | 48.68 | 73.52 |
| 10.0 | 49.48 | 63.26 | 97.79 |
| 12.5 | 59.97 | 78.16 | 121.68 |
| 15.0 | 71.29 | 93.11 | 146.96 |
| 17.5 | 81.32 | 107.54 | 170.69 |
| 20.0 | 90.91 | 125.43 | 196.06 |

The mean squared displacement of Eu, in Å²:

| Time (ps) | 1290 K | 1480 K | 1660 K |
| --- | --- | --- | --- |
| 0.1 | 0.15 | 0.17 | 0.20 |
| 0.2 | 0.43 | 0.50 | 0.60 |
| 0.3 | 0.71 | 0.86 | 1.05 |
| 0.4 | 0.97 | 1.21 | 1.52 |
| 0.7 | 1.77 | 2.23 | 3.05 |
| 1.2 | 3.07 | 3.87 | 5.71 |
| 1.9 | 4.86 | 6.09 | 9.73 |
| 3.1 | 7.86 | 9.90 | 16.46 |
| 5.0 | 11.83 | 15.92 | 27.82 |
| 7.5 | 16.59 | 24.09 | 45.25 |
| 10.0 | 21.08 | 31.14 | 61.09 |
| 12.5 | 26.22 | 37.62 | 77.07 |
| 15.0 | 29.94 | 44.73 | 92.38 |
| 17.5 | 32.93 | 50.85 | 107.75 |
| 20.0 | 36.25 | 58.14 | 118.47 |

The mean squared displacement of Hg, in Å²:

| Time (ps) | 1290 K | 1480 K | 1660 K |
| --- | --- | --- | --- |
| 0.1 | 0.14 | 0.15 | 0.18 |
| 0.2 | 0.48 | 0.54 | 0.63 |
| 0.3 | 0.94 | 1.05 | 1.24 |
| 0.4 | 1.46 | 1.64 | 1.97 |
| 0.7 | 3.11 | 3.62 | 4.53 |
| 1.2 | 5.77 | 7.07 | 9.33 |
| 1.9 | 9.35 | 11.73 | 16.26 |
| 3.1 | 15.52 | 19.70 | 27.96 |
| 5.0 | 25.67 | 31.55 | 46.44 |
| 7.5 | 39.34 | 45.95 | 73.46 |
| 10.0 | 51.26 | 61.44 | 100.60 |
| 12.5 | 62.58 | 76.98 | 126.17 |
| 15.0 | 74.53 | 92.61 | 151.37 |
| 17.5 | 85.99 | 107.03 | 174.90 |
| 20.0 | 100.16 | 117.79 | 195.89 |

The mean squared displacement of Pb, in Å²:

| Time (ps) | 1290 K | 1480 K | 1660 K |
| --- | --- | --- | --- |
| 0.1 | 0.13 | 0.15 | 0.17 |
| 0.2 | 0.43 | 0.49 | 0.58 |
| 0.3 | 0.80 | 0.93 | 1.12 |
| 0.4 | 1.19 | 1.40 | 1.73 |
| 0.7 | 2.35 | 2.84 | 3.74 |
| 1.2 | 4.12 | 5.22 | 7.21 |
| 1.9 | 6.43 | 8.54 | 12.24 |
| 3.1 | 10.39 | 14.53 | 21.27 |
| 5.0 | 15.88 | 23.59 | 36.12 |
| 7.5 | 24.49 | 34.10 | 56.87 |
| 10.0 | 32.75 | 45.31 | 74.77 |
| 12.5 | 41.62 | 59.52 | 91.58 |
| 15.0 | 50.21 | 74.56 | 105.10 |
| 17.5 | 54.54 | 86.64 | 115.77 |
| 20.0 | 62.00 | 99.92 | 127.48 |

D is a sixth of the slope between a tenth and four tenths of the run, with an error from resampling the atoms. The table has it in 10⁻⁵ cm²/s, which is a tenth of an Å²/ps.

| Element | 1290 K | 1480 K | 1660 K |
| --- | --- | --- | --- |
| Cl | 7.20 ± 0.42 | 11.10 ± 0.49 | 14.12 ± 0.67 |
| Ca | 4.31 ± 0.47 | 6.80 ± 1.07 | 11.53 ± 1.87 |
| Sr | 4.14 ± 0.58 | 9.35 ± 1.58 | 6.92 ± 1.67 |
| Cs | 7.20 ± 0.49 | 10.14 ± 0.81 | 16.34 ± 1.19 |
| Eu | 2.73 ± 0.57 | 4.60 ± 0.49 | 10.17 ± 1.97 |
| Hg | 8.07 ± 1.64 | 9.78 ± 1.16 | 16.67 ± 2.76 |
| Pb | 5.13 ± 0.79 | 8.63 ± 1.38 | 10.03 ± 1.60 |

## Ionic conductivity

If the ions moved independently with their nominal charges, σ would be Σ N q² D / (V kT), which is 16.02 S/cm when q is in e, D in Å²/ps, V in Å³ and kT in eV. At 1290 K that is 16.02 × (144 × 1² × 0.7197 + 8 × 2² × 0.4311 + 8 × 2² × 0.4143 + 48 × 1² × 0.7197 + 8 × 2² × 0.2726 + 16 × 2² × 0.8074 + 8 × 2² × 0.5128)/(11254 × 0.1112) = 3.10 S/cm. Ions that are bound in a complex move together and carry less. So the second value uses the growth of the squared total dipole, Σ q r, between 1 and 3 ps, in the place of 6 t Σ N q² D. Its error is from five blocks.

| T (K) | Independent (S/cm) | Dipole's growth over 6 t V (e²/Å ps) | Together (S/cm) |
| --- | --- | --- | --- |
| 1290 | 3.10 ± 0.17 | 6.75e-3 ± 1.13e-3 | 0.97 ± 0.16 |
| 1480 | 3.91 ± 0.14 | 1.31e-2 ± 1.79e-3 | 1.65 ± 0.23 |
| 1660 | 4.38 ± 0.20 | 2.25e-2 ± 5.11e-3 | 2.52 ± 0.57 |

## Viscosity

The viscosity is V/kT times the integral of a shear stress's correlation with itself. Five independent shear stresses were followed, each in two halves of the run, and the error is the standard error of those ten. The table has the integral in mPa s against its upper limit.

| Limit (ps) | 1290 K | 1480 K | 1660 K |
| --- | --- | --- | --- |
| 0.2 | 0.45 ± 0.03 | 0.50 ± 0.03 | 0.37 ± 0.02 |
| 0.4 | 0.51 ± 0.05 | 0.59 ± 0.05 | 0.41 ± 0.04 |
| 0.6 | 0.51 ± 0.07 | 0.62 ± 0.07 | 0.47 ± 0.05 |
| 0.8 | 0.54 ± 0.08 | 0.66 ± 0.09 | 0.49 ± 0.06 |
| 1.0 | 0.56 ± 0.09 | 0.68 ± 0.09 | 0.50 ± 0.08 |
| 1.2 | 0.57 ± 0.10 | 0.67 ± 0.08 | 0.49 ± 0.10 |
| 1.4 | 0.58 ± 0.12 | 0.67 ± 0.08 | 0.52 ± 0.11 |
| 1.6 | 0.56 ± 0.13 | 0.68 ± 0.09 | 0.56 ± 0.11 |
| 1.8 | 0.53 ± 0.13 | 0.68 ± 0.09 | 0.58 ± 0.12 |
| 2.0 | 0.51 ± 0.14 | 0.68 ± 0.09 | 0.58 ± 0.12 |
| 2.2 | 0.50 ± 0.14 | 0.69 ± 0.10 | 0.63 ± 0.12 |
| 2.4 | 0.52 ± 0.14 | 0.71 ± 0.10 | 0.65 ± 0.13 |
| 2.6 | 0.54 ± 0.13 | 0.73 ± 0.11 | 0.66 ± 0.15 |
| 2.8 | 0.55 ± 0.14 | 0.73 ± 0.13 | 0.66 ± 0.16 |
| 3.0 | 0.57 ± 0.14 | 0.70 ± 0.14 | 0.69 ± 0.17 |
| 3.2 | 0.56 ± 0.14 | 0.73 ± 0.14 | 0.68 ± 0.19 |
| 3.4 | 0.57 ± 0.14 | 0.77 ± 0.15 | 0.67 ± 0.20 |
| 3.6 | 0.57 ± 0.15 | 0.79 ± 0.15 | 0.68 ± 0.20 |
| 3.8 | 0.55 ± 0.16 | 0.78 ± 0.16 | 0.72 ± 0.20 |
| 4.0 | 0.55 ± 0.17 | 0.78 ± 0.17 | 0.74 ± 0.21 |

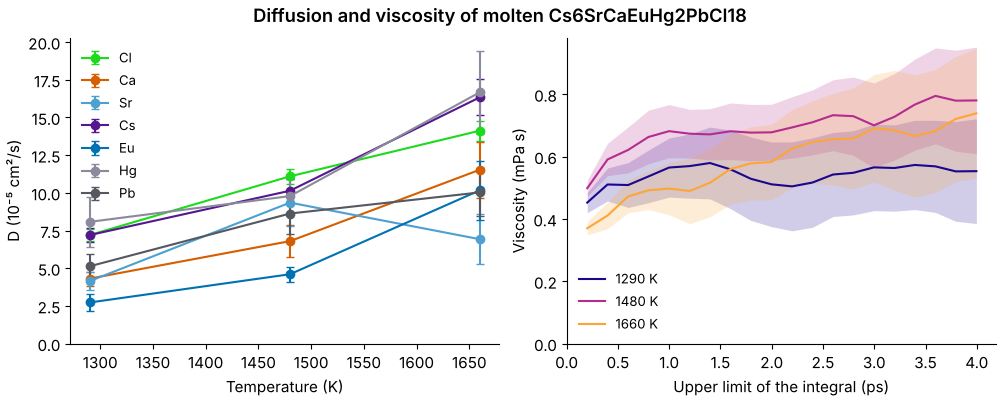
Each element's diffusion coefficient in molten Cs6SrCaEuHg2PbCl18 against temperature (left), and the Green–Kubo integral of its shear stress with its standard error (right). Its noise grows with the limit, so a viscosity is read from the first stretch that rises by under 15%, if there is one, and leaves out any later drift.

Noise grows with the limit, so the value taken is the mean over the first stretch, from 0.6, 1, 1.4 or 2 ps to twice that, in which the integral rises by under 15%. Half that stretch's change is added to its error in quadrature. Failing such a stretch the last is used, and gives only a lower limit if the rise is larger than the error. At 1290 K it is 0.54 ± 0.09 mPa s, from 0.6 to 1.2 ps. At 1480 K it is 0.66 ± 0.08 mPa s, from 0.6 to 1.2 ps. At 1660 K it is 0.49 ± 0.08 mPa s, from 0.6 to 1.2 ps.
